# Inelastic neutron scattering: Zn4HI7, polymorph S11

The nominal charges in Zn4HI7 are Zn +2, H -1 and I -1.

The phonons here are calculated in the learned interatomic potential that was used for the structure search.

A neutron that creates a phonon loses that phonon's energy, so the scattering at each momentum transfer Q maps the spectrum. For one mode of angular frequency ω and eigenvector e, the strength is |Σ b·exp(−Q·U·Q/2)·(Q·e)/√m|²·(n + 1)·ħ/(2ω). Σ runs over the primitive cell's N atoms, b is the natural element's coherent scattering length in pymatgen's table, U the atom's mean square displacement, m its mass and n the mode's occupation. The dynamical matrix is taken at Q with the atoms' positions in its phases, so e already holds the phase factor through which the atoms interfere. S(Q, E) is the sum of the strengths in an energy bin, averaged over the directions of Q, and divided by N and by the bin's width. Modes under 0.1 THz are left out.

## Polymorph S11

The phonons are the learned potential's, from a supercell of 240 atoms. In each of 40 shells of Q, 0.25 1/Å thick, 100 vectors were drawn at random. The table gives S(Q, E) in thousandths of fm² per meV and atom, averaged over ranges of Q in 1/Å. Empty rows are skipped. Below the optical modes the scattering comes from few of the vectors, and is the least sure. Warming fills the low modes, but its thermal factor also weakens every one-phonon line, so the warm spectrum can lie under the cold one at high energies.

| Energy (meV) | 20 K, Q 0 to 2 | 20 K, Q 2 to 4 | 20 K, Q 4 to 6 | 20 K, Q 6 to 8 | 20 K, Q 8 to 10 | 300 K, Q 2 to 10 |
| --- | --- | --- | --- | --- | --- | --- |
| 0.0 to 2.6 | 7.1 | 45.7 | 110.9 | 216.4 | 316.0 | 456.4 |
| 2.6 to 5.2 | 9.4 | 85.0 | 206.9 | 358.7 | 503.0 | 506.6 |
| 5.2 to 7.8 | 6.4 | 77.9 | 185.5 | 326.7 | 469.9 | 317.7 |
| 7.8 to 10.4 | 2.0 | 31.1 | 75.1 | 133.4 | 185.5 | 101.6 |
| 10.4 to 13.0 | 0.8 | 6.8 | 15.5 | 25.7 | 34.1 | 15.9 |
| 13.0 to 15.6 | 0.4 | 3.4 | 8.4 | 14.7 | 22.3 | 8.2 |
| 15.6 to 18.2 | 2.0 | 11.7 | 27.8 | 51.2 | 74.9 | 23.9 |
| 18.2 to 20.8 | 2.5 | 10.9 | 25.6 | 48.2 | 71.3 | 20.3 |
| 20.8 to 23.4 | 3.4 | 15.2 | 38.9 | 73.7 | 107.1 | 28.4 |
| 23.4 to 26.0 | 2.4 | 10.6 | 28.9 | 52.9 | 81.6 | 20.0 |
| 26.0 to 28.6 | 0.1 | 0.4 | 1.4 | 2.2 | 3.6 | 0.9 |
| 54.6 to 57.2 | 0.3 | 1.9 | 3.6 | 3.3 | 2.7 | 1.2 |
| 57.2 to 59.8 | 6.1 | 34.7 | 57.7 | 57.8 | 41.2 | 19.9 |
| 109.2 to 111.8 | 3.1 | 16.5 | 33.0 | 34.8 | 27.6 | 9.3 |
| 111.8 to 114.4 | 0.5 | 2.9 | 4.4 | 6.2 | 4.9 | 1.5 |
| 215.9 to 218.5 | 0.9 | 6.1 | 11.7 | 14.0 | 13.0 | 4.3 |
| 218.5 to 221.1 | 0.8 | 4.4 | 10.1 | 13.5 | 10.7 | 3.5 |

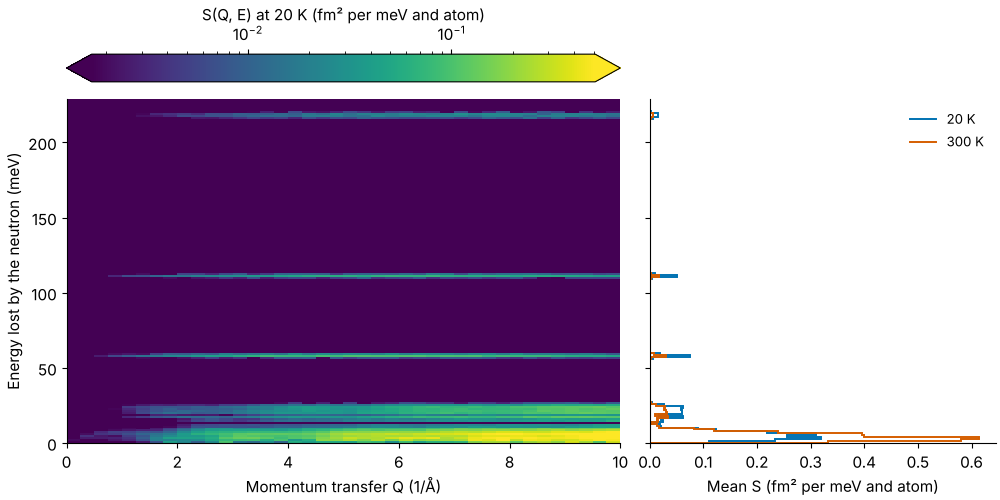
The coherent one-phonon scattering by a powder of S11 at 20 K (left, on a logarithmic scale), and its mean over Q from 2 to 10 1/Å at two temperatures (right). The speckle comes from sampling 100 vectors in each shell of Q.

These are the peaks of the mean spectrum at 20 K. A peak is a bin, 1.30 meV wide, that stands over three combined standard errors above the dip between it and any higher one. The search starts after the first bin that lies wholly above 0.1 THz, and at most the ten highest are listed.

| Energy (meV) | THz | S (fm² per meV and atom) | Standard error of S over ten batches of directions |
| --- | --- | --- | --- |
| 3.3 | 0.79 | 0.3199 | ±0.0071 |
| 5.9 | 1.42 | 0.3110 | ±0.0031 |
| 15.0 | 3.62 | 0.0244 | ±0.0006 |
| 17.6 | 4.25 | 0.0615 | ±0.0009 |
| 24.1 | 5.82 | 0.0612 | ±0.0006 |
| 57.9 | 13.99 | 0.0756 | ±0.0020 |
| 111.2 | 26.89 | 0.0512 | ±0.0009 |
| 217.8 | 52.67 | 0.0164 | ±0.0004 |

## Limits

As a test, six supercells were drawn from the harmonic phonons' own distribution of displacements, with zero-point motion. This is the rms force that the harmonic constants miss in them, as a share of the whole, at the first of 100, 300 and 600 K where it passes 40%. A large share need not shift an element's mean frequency much.

| T (K) | All atoms of S11 | H | Zn | I |
| --- | --- | --- | --- | --- |
| 600 | 43% | 44% | 47% | 39% |

The bars cover the sampling alone. Incoherent scattering, absorption, scattering by several phonons and the modes' widths are left out, as is which Q and E an instrument can reach. With the force constants interpolated between the supercell's own wave vectors, S11 has imaginary modes down to 0.13i THz, which are left out of any sum that meets them. At q = (−1/37, −5/37, 5/37) in the conventional cell's reciprocal axes, interpolation gives 0.13i THz, and a supercell that holds that wave vector gives 0.16 THz. So that mode is an artefact of the interpolation. In S11 43% of the rms force at 600 K isn't harmonic, so its values at that temperature and above are rough. No separate long-range electric term is added to the phonons, so the splitting of longitudinal from transverse optical modes is missing at Γ and rough near it. Ordinary hydrogen scatters mostly incoherently, so a measured spectrum would follow its own motion instead.

Further known sources of error: the form of the fit or interpolation.
